# The orderings of Y2Ti3Pb3H30 on framework F1

The nominal charges in Y2Ti3Pb3H30 are Y +3, Ti +4, Pb +4 and H -1. This lists ways in which its elements can be arranged on one framework, each relaxed, atoms and cell together. These energies come from a learned interatomic potential, not from DFT, and are for static structures at zero pressure.

Framework F1 was taken from state S9. In its cell of 38 atoms, Ti and Y share sites, which gives 10 arrangements. With the shared sites taken as alike it has space group P1, and 1 symmetry operations map the cell on itself. Symmetry leaves 10 distinct ones, and all were relaxed.

The mean cell, in Å and degrees: a 3.282, b 3.329, c 43.050, α 92.0, β 92.1, γ 90.0
Its other atoms, in fractional coordinates:
H 0.401 0.212 0.438
H 0.443 0.266 0.548
H 0.913 0.737 0.480
H 0.509 0.316 0.425
H 0.082 0.893 0.604
H 0.967 0.774 0.591
H 0.796 0.549 0.070
H 0.770 0.524 0.015
H 0.216 0.974 0.902
H 0.690 0.453 0.849
H 0.183 0.951 0.850
H 0.214 0.426 0.815
H 0.269 0.024 0.014
H 0.296 0.049 0.070
H 0.743 0.499 0.959
H 0.243 0.999 0.960
H 0.994 0.790 0.383
H 0.029 0.857 0.493
H 0.598 0.387 0.646
H 0.498 0.275 0.659
H 0.520 0.383 0.757
H 0.023 0.788 0.699
H 0.547 0.377 0.536
H 0.457 0.234 0.316
H 0.154 0.920 0.795
H 0.716 0.473 0.902
H 0.716 0.377 0.755
H 0.154 0.876 0.710
H 0.362 0.155 0.330
H 0.877 0.678 0.370
Pb 0.353 0.111 0.184
Pb 0.821 0.579 0.119
Pb 0.882 0.637 0.241
The shared sites:
1 0.665 0.943 0.821
2 0.256 0.512 0.987
3 0.729 0.986 0.930
4 0.202 0.462 0.875
5 0.784 0.038 0.045

Each line gives the elements on the shared sites in that order, the space group before relaxing if it isn't P1, the number of arrangements that symmetry makes the same as this one, the relaxed volume in Å³/atom, and the energy in meV per atom above the lowest state of Y2Ti3Pb3H30 that the search found. 

Y Ti Ti Ti Y, ×1, 11.91, +11.4
Ti Ti Ti Y Y, ×1, 12.61, +22.9
Ti Ti Y Ti Y, ×1, 12.58, +19.6
Ti Ti Y Y Ti, ×1, 12.62, +19.4
Y Ti Ti Y Ti, ×1, 11.84, +1.9
Y Ti Y Ti Ti, ×1, 11.81, +8.5
Ti Y Ti Ti Y, ×1, 12.65, +22.1
Y Y Ti Ti Ti, ×1, 11.86, +9.1
Ti Y Ti Y Ti, ×1, 12.59, +19.2
Ti Y Y Ti Ti, ×1, 12.64, +17.7

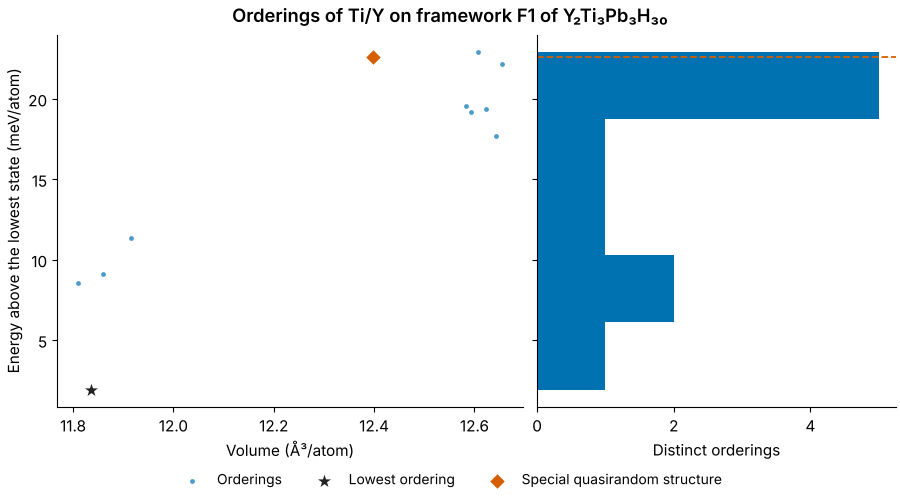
The 10 distinct orderings of Ti/Y in the 38-atom cell of framework F1 lie from +1.9 to +22.9 meV/atom once relaxed. The special quasirandom structure lies at +22.6. The mean over all arrangements is +15.2.
